# Raman spectra of a single crystal: SrEuCdSe3O9, polymorph F1

The nominal charges in SrEuCdSe3O9 are Sr +2, Eu +2, Cd +2, Se +4 and O -2.

## Ordering F1-1 (P1)

It stands for 74% of the polymorph at 300 K. Its modes are its own, so what follows isn't averaged with other orderings.

The modes are from r²SCAN+rVV10 with a Hubbard U of 8.93 eV on Eu, and the response to a field from HSE06, in our DFT code. The log of the vibrations tells of the spins and the U.

A single crystal shows a mode's Raman tensor entry by entry. With the laser polarised along i and the analyser along j, a line's area goes as the square of the entry ij, summed over a degenerate mode's partners, times (ν₀ − ν)⁴ (n + 1)/ν, as in a powder. The tensors are those calculated for the Raman spectrum, in the Cartesian axes of the relaxed cell, and are printed in its log.

The largest area is that of the mode at 806 cm⁻¹ (A) in the geometry zz, where the squared entry is 36.8422 Å⁴/amu. With that as 100, at 532 nm and 300 K, the areas are:

| cm⁻¹ | Symmetry | xx | yy | zz | yz | xz | xy |
| --- | --- | --- | --- | --- | --- | --- | --- |
| 53.8 | A | 0.5 | 0.0 | 0.4 | 0.0 | 0.0 | 1.3 |
| 59.9 | A | 0.7 | 0.3 | 0.7 | 0.0 | 4.3 | 0.0 |
| 61.2 | A | 0.5 | 0.6 | 0.0 | 0.7 | 1.6 | 0.0 |
| 61.5 | A | 1.4 | 1.2 | 0.3 | 0.0 | 0.0 | 0.0 |
| 64.4 | A | 0.3 | 0.2 | 0.2 | 0.1 | 0.1 | 0.5 |
| 65.2 | A | 0.5 | 0.7 | 0.7 | 0.1 | 0.3 | 0.1 |
| 68.9 | A | 0.0 | 0.4 | 0.2 | 0.4 | 0.1 | 0.0 |
| 70.2 | A | 0.0 | 0.7 | 0.4 | 0.1 | 0.5 | 0.0 |
| 71.8 | A | 0.0 | 0.4 | 0.1 | 0.0 | 0.8 | 0.0 |
| 73.2 | A | 0.5 | 0.0 | 0.0 | 0.6 | 0.0 | 0.2 |
| 77.2 | A | 0.4 | 0.9 | 1.5 | 0.1 | 0.0 | 0.1 |
| 78.8 | A | 1.1 | 0.1 | 0.8 | 0.1 | 0.2 | 0.0 |
| 80.6 | A | 0.7 | 0.2 | 0.0 | 0.5 | 0.2 | 0.0 |
| 81.3 | A | 0.0 | 0.5 | 2.6 | 0.0 | 0.1 | 0.1 |
| 83.5 | A | 0.0 | 0.2 | 0.1 | 0.0 | 0.2 | 1.2 |
| 84.6 | A | 0.2 | 0.5 | 1.1 | 0.0 | 0.6 | 0.3 |
| 85.8 | A | 0.2 | 1.5 | 1.1 | 0.0 | 0.1 | 0.1 |
| 88.4 | A | 0.7 | 1.3 | 1.3 | 0.4 | 0.4 | 0.1 |
| 90.6 | A | 0.0 | 0.7 | 0.2 | 0.0 | 0.0 | 0.0 |
| 91.1 | A | 1.5 | 0.8 | 0.3 | 0.2 | 0.1 | 0.4 |
| 92.2 | A | 1.2 | 0.1 | 0.0 | 0.0 | 1.0 | 0.9 |
| 93.4 | A | 0.4 | 0.0 | 0.1 | 0.1 | 0.6 | 0.0 |
| 96.6 | A | 0.1 | 0.0 | 1.4 | 0.1 | 0.0 | 0.0 |
| 98.4 | A | 0.2 | 0.1 | 0.1 | 0.0 | 0.2 | 0.0 |
| 100.3 | A | 1.1 | 0.2 | 0.0 | 0.0 | 1.6 | 0.0 |
| 102.3 | A | 0.0 | 0.0 | 0.3 | 0.3 | 0.3 | 0.7 |
| 103.1 | A | 1.5 | 0.6 | 1.1 | 0.2 | 0.1 | 0.9 |
| 104.2 | A | 1.3 | 1.5 | 1.3 | 0.1 | 0.2 | 1.5 |
| 106.6 | A | 0.3 | 0.8 | 0.4 | 0.5 | 0.0 | 0.0 |
| 107.5 | A | 1.0 | 0.8 | 0.6 | 0.4 | 0.6 | 0.4 |
| 107.8 | A | 0.3 | 2.1 | 0.0 | 0.4 | 0.1 | 0.1 |
| 109.3 | A | 0.0 | 1.3 | 0.0 | 0.6 | 1.0 | 1.9 |
| 110.4 | A | 3.8 | 0.1 | 1.3 | 0.0 | 0.2 | 0.8 |
| 110.7 | A | 0.1 | 2.1 | 0.3 | 0.2 | 0.0 | 1.9 |
| 112.4 | A | 0.0 | 0.1 | 0.3 | 0.2 | 0.0 | 0.5 |
| 113.3 | A | 1.6 | 2.4 | 1.2 | 0.0 | 0.8 | 0.2 |
| 116.8 | A | 0.4 | 2.1 | 0.2 | 0.2 | 0.0 | 0.0 |
| 118.2 | A | 0.3 | 0.0 | 0.4 | 0.0 | 0.0 | 1.5 |
| 120.0 | A | 0.0 | 2.6 | 0.4 | 0.4 | 0.1 | 1.7 |
| 121.6 | A | 1.2 | 0.1 | 0.3 | 0.2 | 0.0 | 1.0 |
| 123.0 | A | 2.9 | 8.7 | 2.7 | 1.3 | 2.4 | 0.0 |
| 126.5 | A | 0.4 | 1.2 | 0.9 | 0.1 | 0.1 | 0.0 |
| 129.4 | A | 3.2 | 1.4 | 0.0 | 0.0 | 3.3 | 1.4 |
| 130.8 | A | 0.1 | 0.8 | 0.3 | 0.2 | 0.0 | 0.0 |
| 131.8 | A | 0.7 | 2.1 | 0.0 | 0.0 | 0.0 | 0.2 |
| 134.4 | A | 0.4 | 0.0 | 0.0 | 0.0 | 0.0 | 0.1 |
| 135.7 | A | 0.8 | 0.1 | 2.7 | 0.6 | 0.9 | 0.1 |
| 137.1 | A | 0.2 | 0.4 | 0.0 | 0.4 | 1.7 | 0.0 |
| 138.5 | A | 0.5 | 0.2 | 0.2 | 0.1 | 1.1 | 0.3 |
| 141.2 | A | 0.0 | 0.8 | 0.0 | 0.1 | 0.8 | 0.1 |
| 143.4 | A | 3.4 | 0.9 | 0.4 | 0.5 | 0.0 | 0.4 |
| 145.6 | A | 0.2 | 0.3 | 0.3 | 2.9 | 1.1 | 0.0 |
| 148.9 | A | 0.1 | 0.0 | 0.2 | 0.0 | 0.0 | 0.3 |
| 149.7 | A | 0.6 | 1.4 | 7.0 | 0.0 | 1.4 | 0.0 |
| 151.1 | A | 0.1 | 0.4 | 1.6 | 0.0 | 0.4 | 0.0 |
| 153.0 | A | 4.2 | 5.4 | 7.6 | 0.3 | 0.0 | 0.1 |
| 155.9 | A | 0.5 | 2.4 | 1.1 | 0.1 | 0.0 | 0.1 |
| 158.7 | A | 1.5 | 0.4 | 0.8 | 0.2 | 0.1 | 0.0 |
| 160.2 | A | 0.0 | 3.8 | 1.6 | 0.0 | 0.7 | 0.1 |
| 161.5 | A | 0.0 | 0.0 | 0.1 | 0.0 | 0.2 | 0.1 |
| 162.7 | A | 0.2 | 0.2 | 0.4 | 0.4 | 0.6 | 0.0 |
| 164.6 | A | 0.3 | 0.1 | 0.9 | 0.3 | 0.0 | 0.0 |
| 165.3 | A | 0.6 | 0.8 | 0.3 | 0.0 | 0.2 | 0.0 |
| 167.4 | A | 1.2 | 2.6 | 0.1 | 0.6 | 0.6 | 0.4 |
| 168.3 | A | 1.0 | 1.1 | 0.1 | 0.1 | 0.0 | 0.3 |
| 171.3 | A | 0.3 | 2.9 | 0.4 | 0.8 | 0.0 | 0.4 |
| 173.7 | A | 0.0 | 0.1 | 0.9 | 0.2 | 0.2 | 1.0 |
| 175.5 | A | 0.0 | 0.1 | 0.3 | 0.2 | 0.3 | 0.4 |
| 177.5 | A | 1.4 | 0.1 | 0.4 | 0.0 | 1.3 | 0.0 |
| 180.0 | A | 0.0 | 1.0 | 1.9 | 0.2 | 2.7 | 0.2 |
| 182.5 | A | 0.1 | 0.0 | 0.4 | 0.0 | 0.6 | 0.0 |
| 184.3 | A | 0.7 | 0.4 | 3.2 | 0.5 | 1.6 | 1.5 |
| 186.5 | A | 0.5 | 1.1 | 0.3 | 0.0 | 0.3 | 0.0 |
| 187.2 | A | 1.5 | 0.1 | 0.2 | 0.3 | 0.0 | 0.2 |
| 188.2 | A | 3.3 | 0.0 | 1.3 | 0.3 | 1.0 | 0.1 |
| 190.4 | A | 6.8 | 0.1 | 0.6 | 0.0 | 1.3 | 0.2 |
| 193.0 | A | 0.0 | 0.2 | 1.1 | 0.1 | 0.1 | 0.0 |
| 193.9 | A | 1.1 | 0.0 | 0.0 | 0.0 | 0.3 | 0.0 |
| 198.0 | A | 0.5 | 0.1 | 0.6 | 0.0 | 0.2 | 0.0 |
| 198.3 | A | 0.0 | 1.2 | 0.7 | 0.0 | 0.1 | 0.1 |
| 200.6 | A | 1.2 | 2.2 | 0.4 | 0.0 | 1.8 | 0.4 |
| 202.5 | A | 0.4 | 0.6 | 0.2 | 0.2 | 0.1 | 0.0 |
| 206.1 | A | 0.0 | 0.5 | 0.2 | 0.0 | 0.0 | 0.0 |
| 207.3 | A | 0.3 | 0.1 | 2.6 | 0.1 | 0.0 | 0.1 |
| 210.6 | A | 2.3 | 0.0 | 1.5 | 0.1 | 0.1 | 0.0 |
| 211.7 | A | 3.3 | 0.0 | 0.9 | 0.1 | 0.0 | 0.2 |
| 212.7 | A | 0.7 | 0.0 | 0.1 | 0.1 | 0.0 | 0.0 |
| 216.0 | A | 0.0 | 0.1 | 0.1 | 0.0 | 0.1 | 0.0 |
| 220.0 | A | 0.0 | 0.0 | 0.0 | 0.0 | 0.0 | 0.0 |
| 223.5 | A | 0.6 | 0.5 | 0.0 | 0.0 | 0.3 | 1.0 |
| 226.8 | A | 0.2 | 0.4 | 0.6 | 0.1 | 0.0 | 0.1 |
| 228.3 | A | 0.7 | 1.3 | 1.5 | 0.2 | 0.2 | 0.0 |
| 230.8 | A | 0.6 | 0.0 | 6.4 | 0.1 | 0.1 | 0.0 |
| 233.9 | A | 0.1 | 0.1 | 0.0 | 0.0 | 0.1 | 0.0 |
| 241.2 | A | 1.6 | 0.0 | 0.1 | 0.4 | 1.7 | 0.3 |
| 246.3 | A | 0.1 | 0.0 | 0.3 | 0.0 | 0.0 | 0.1 |
| 249.9 | A | 2.7 | 1.6 | 0.3 | 0.0 | 0.6 | 0.9 |
| 253.3 | A | 0.3 | 0.1 | 0.4 | 0.1 | 0.2 | 0.5 |
| 261.0 | A | 0.0 | 10.8 | 10.3 | 5.3 | 0.2 | 2.4 |
| 263.1 | A | 6.3 | 5.1 | 3.7 | 0.0 | 1.6 | 6.7 |
| 264.2 | A | 0.3 | 0.1 | 0.2 | 0.0 | 0.0 | 0.3 |
| 269.1 | A | 2.0 | 0.6 | 1.1 | 0.6 | 0.0 | 0.0 |
| 277.3 | A | 0.3 | 0.1 | 0.3 | 0.1 | 0.2 | 0.2 |
| 280.8 | A | 5.6 | 7.6 | 3.3 | 0.1 | 0.1 | 0.1 |
| 282.3 | A | 0.5 | 1.4 | 0.8 | 0.0 | 0.3 | 0.0 |
| 339.9 | A | 0.6 | 0.2 | 0.4 | 1.7 | 12.6 | 0.4 |
| 340.8 | A | 0.0 | 0.5 | 0.7 | 0.4 | 3.8 | 0.1 |
| 348.5 | A | 0.0 | 0.1 | 0.6 | 0.2 | 0.1 | 0.0 |
| 352.2 | A | 4.7 | 0.7 | 3.3 | 0.5 | 4.3 | 5.2 |
| 353.1 | A | 0.6 | 0.0 | 1.0 | 0.0 | 0.6 | 0.3 |
| 355.3 | A | 0.2 | 0.0 | 0.0 | 0.0 | 0.4 | 0.1 |
| 358.2 | A | 5.6 | 0.4 | 13.2 | 1.1 | 3.9 | 1.3 |
| 361.2 | A | 0.0 | 0.1 | 0.3 | 0.1 | 0.1 | 0.0 |
| 361.7 | A | 1.0 | 0.3 | 0.1 | 1.2 | 2.4 | 0.2 |
| 362.2 | A | 0.1 | 0.0 | 0.0 | 0.4 | 0.2 | 0.0 |
| 367.5 | A | 1.3 | 0.0 | 6.4 | 0.1 | 0.3 | 0.8 |
| 367.8 | A | 3.3 | 0.1 | 8.4 | 0.4 | 0.2 | 2.1 |
| 395.2 | A | 18.5 | 20.0 | 2.8 | 29.9 | 1.7 | 2.5 |
| 400.5 | A | 0.0 | 0.1 | 0.0 | 0.1 | 0.0 | 0.0 |
| 403.4 | A | 0.8 | 0.5 | 0.1 | 1.0 | 0.0 | 0.2 |
| 406.2 | A | 0.4 | 2.3 | 0.0 | 3.1 | 0.1 | 0.1 |
| 410.0 | A | 0.3 | 2.5 | 0.1 | 4.2 | 0.2 | 0.7 |
| 411.2 | A | 0.1 | 0.2 | 0.2 | 0.1 | 0.1 | 0.2 |
| 414.3 | A | 2.3 | 1.9 | 1.8 | 0.1 | 0.0 | 0.0 |
| 416.2 | A | 0.2 | 0.0 | 0.0 | 0.0 | 0.0 | 0.1 |
| 420.4 | A | 1.5 | 0.0 | 0.1 | 0.1 | 0.1 | 0.7 |
| 423.7 | A | 0.2 | 0.1 | 0.1 | 0.0 | 0.0 | 0.0 |
| 424.9 | A | 0.0 | 0.0 | 0.0 | 0.0 | 0.0 | 0.0 |
| 425.9 | A | 2.0 | 0.8 | 4.0 | 0.4 | 0.2 | 0.1 |
| 429.9 | A | 0.3 | 0.4 | 0.2 | 0.0 | 0.0 | 0.0 |
| 434.1 | A | 0.7 | 0.2 | 1.6 | 0.1 | 0.2 | 0.3 |
| 439.4 | A | 0.2 | 0.0 | 0.3 | 0.0 | 0.1 | 0.3 |
| 440.7 | A | 0.1 | 1.0 | 0.7 | 0.0 | 0.0 | 0.3 |
| 443.9 | A | 0.3 | 0.8 | 0.4 | 0.0 | 0.0 | 0.1 |
| 449.0 | A | 0.0 | 0.1 | 0.0 | 0.0 | 0.0 | 0.0 |
| 458.6 | A | 4.1 | 0.0 | 2.3 | 0.1 | 7.9 | 3.9 |
| 460.2 | A | 0.7 | 1.4 | 0.0 | 0.4 | 1.1 | 0.0 |
| 464.3 | A | 0.0 | 0.2 | 0.1 | 0.1 | 0.1 | 0.0 |
| 468.7 | A | 0.3 | 1.1 | 0.5 | 0.2 | 0.1 | 0.0 |
| 469.4 | A | 0.5 | 0.8 | 0.6 | 0.0 | 0.1 | 0.0 |
| 472.3 | A | 2.8 | 2.8 | 2.3 | 0.0 | 0.2 | 0.6 |
| 658.0 | A | 0.0 | 0.0 | 0.0 | 0.0 | 0.0 | 0.1 |
| 673.4 | A | 0.0 | 1.0 | 0.1 | 0.1 | 0.1 | 0.1 |
| 677.5 | A | 0.2 | 0.3 | 0.0 | 0.3 | 1.0 | 0.0 |
| 680.4 | A | 0.0 | 2.8 | 0.0 | 0.3 | 0.0 | 0.5 |
| 682.2 | A | 0.0 | 0.2 | 0.1 | 0.1 | 0.2 | 0.0 |
| 697.3 | A | 18.7 | 0.7 | 0.4 | 1.4 | 1.2 | 8.3 |
| 700.5 | A | 1.8 | 0.0 | 0.0 | 0.1 | 0.0 | 1.2 |
| 710.1 | A | 1.5 | 0.0 | 2.0 | 0.0 | 0.3 | 1.4 |
| 713.9 | A | 0.4 | 0.4 | 0.0 | 0.0 | 0.1 | 0.7 |
| 717.7 | A | 1.5 | 14.6 | 1.0 | 7.2 | 0.0 | 0.7 |
| 722.2 | A | 0.2 | 0.5 | 0.2 | 0.0 | 0.0 | 0.2 |
| 723.2 | A | 0.1 | 0.3 | 1.4 | 0.4 | 0.0 | 0.1 |
| 725.3 | A | 0.1 | 0.2 | 2.1 | 1.1 | 7.7 | 1.7 |
| 733.5 | A | 0.2 | 0.2 | 3.2 | 0.1 | 0.1 | 0.0 |
| 738.8 | A | 0.7 | 0.9 | 4.0 | 0.7 | 3.9 | 0.1 |
| 739.4 | A | 2.8 | 10.4 | 2.1 | 4.8 | 0.8 | 3.3 |
| 741.3 | A | 0.6 | 8.4 | 39.5 | 2.9 | 20.5 | 1.3 |
| 745.2 | A | 0.5 | 0.1 | 0.0 | 0.0 | 0.0 | 0.0 |
| 760.0 | A | 4.9 | 1.6 | 37.8 | 0.0 | 4.6 | 5.6 |
| 766.1 | A | 18.4 | 2.0 | 19.7 | 7.3 | 0.3 | 0.2 |
| 767.1 | A | 3.1 | 0.0 | 4.5 | 7.0 | 0.1 | 0.4 |
| 773.4 | A | 2.3 | 0.1 | 2.9 | 0.6 | 0.2 | 0.0 |
| 786.3 | A | 3.4 | 3.7 | 3.7 | 0.0 | 0.2 | 0.2 |
| 801.0 | A | 2.1 | 0.2 | 2.2 | 0.0 | 0.4 | 0.0 |
| 801.3 | A | 13.0 | 5.8 | 23.7 | 0.0 | 0.4 | 0.7 |
| 802.6 | A | 77.6 | 78.3 | 65.8 | 4.5 | 1.3 | 7.3 |
| 806.2 | A | 40.6 | 41.3 | 100.0 | 0.1 | 1.6 | 1.3 |
| 813.5 | A | 3.0 | 1.6 | 0.2 | 0.1 | 0.0 | 0.0 |
| 817.1 | A | 1.2 | 0.4 | 0.6 | 0.1 | 0.0 | 0.0 |
| 821.5 | A | 24.1 | 24.4 | 42.7 | 0.2 | 0.7 | 2.4 |
| 823.3 | A | 3.4 | 1.5 | 1.0 | 0.0 | 0.1 | 0.5 |
| 827.2 | A | 7.7 | 16.6 | 12.1 | 0.2 | 0.0 | 1.2 |
| 830.1 | A | 23.3 | 31.4 | 12.4 | 0.6 | 0.0 | 6.7 |
| 832.7 | A | 2.4 | 2.0 | 3.3 | 0.1 | 0.6 | 0.1 |
| 836.0 | A | 7.1 | 3.0 | 7.4 | 0.1 | 0.8 | 0.0 |
| 842.8 | A | 1.7 | 1.0 | 0.0 | 0.0 | 0.0 | 0.7 |

The polar modes' values are for transverse waves, and a geometry that makes a longitudinal or an oblique wave would shift them.

The Raman tensors are static ones, which hold for a laser well below the crystal's electronic transitions. On its k-mesh, r²SCAN+rVV10+U gives a gap of 3.77 eV and a smallest direct gap of 3.81 eV. The HSE06 run for the field gives a gap of 2.05 eV on its own mesh. The laser's 2.33 eV lies within the range of these gaps, so the light may be absorbed, and the scattering may be resonant or nearly so.

These gaps are only a guide to where absorption starts, since semilocal functionals tend to make gaps too small, a k-mesh can miss the band edges, and excitons are left out. The modes' frequencies and symmetries don't depend on the laser, but the strengths are those of scattering far from resonance, and a spectrum measured with this laser may have different ones.

A band gap doesn't give the energies of any transitions within the f shell of Eu, which can lie below it. One near the laser's energy could change the lines' strengths.

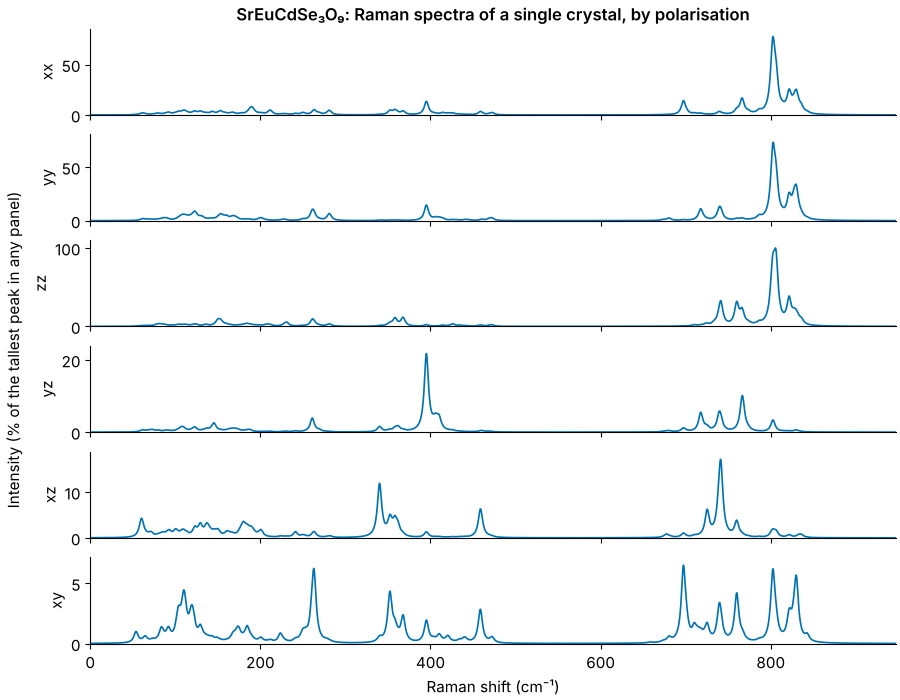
The Raman spectra of a single crystal of ordering F1-1 (P1) at 532 nm and 300 K, with resonance left out. Each panel's two letters are the Cartesian axes along which the incoming and the scattered light are polarised, and each has its own scale. Lines are drawn 6 cm⁻¹ wide.

## Ordering F1-107 (P1)

It stands for 17% of the polymorph at 300 K. Its modes are its own, so what follows isn't averaged with other orderings.

The modes are from r²SCAN+rVV10 with a Hubbard U of 8.93 eV on Eu, and the response to a field from HSE06, in our DFT code. The log of the vibrations tells of the spins and the U.

A single crystal shows a mode's Raman tensor entry by entry. With the laser polarised along i and the analyser along j, a line's area goes as the square of the entry ij, summed over a degenerate mode's partners, times (ν₀ − ν)⁴ (n + 1)/ν, as in a powder. The tensors are those calculated for the Raman spectrum, in the Cartesian axes of the relaxed cell, and are printed in its log.

The largest area is that of the mode at 808 cm⁻¹ (A) in the geometry zz, where the squared entry is 32.9507 Å⁴/amu. With that as 100, at 532 nm and 300 K, the areas are:

| cm⁻¹ | Symmetry | xx | yy | zz | yz | xz | xy |
| --- | --- | --- | --- | --- | --- | --- | --- |
| 53.7 | A | 0.7 | 0.1 | 1.1 | 2.5 | 0.2 | 1.8 |
| 54.2 | A | 0.4 | 1.2 | 0.1 | 0.0 | 0.6 | 0.1 |
| 58.7 | A | 0.0 | 1.1 | 0.8 | 0.9 | 0.0 | 0.2 |
| 60.4 | A | 1.2 | 0.0 | 2.4 | 0.6 | 0.5 | 0.1 |
| 62.9 | A | 4.5 | 0.8 | 0.0 | 0.2 | 0.4 | 0.0 |
| 65.7 | A | 2.1 | 0.0 | 0.1 | 0.0 | 0.0 | 0.0 |
| 69.1 | A | 0.1 | 0.2 | 2.8 | 2.0 | 0.0 | 0.0 |
| 69.3 | A | 1.2 | 0.9 | 0.3 | 0.9 | 0.4 | 0.1 |
| 71.7 | A | 0.1 | 0.1 | 1.2 | 0.7 | 0.2 | 0.1 |
| 72.5 | A | 0.0 | 0.0 | 0.5 | 0.4 | 0.3 | 0.9 |
| 76.6 | A | 0.1 | 0.0 | 0.0 | 0.5 | 1.5 | 0.1 |
| 78.0 | A | 0.2 | 0.3 | 0.2 | 0.0 | 0.6 | 0.1 |
| 79.2 | A | 0.4 | 0.0 | 0.3 | 0.1 | 0.6 | 0.9 |
| 80.7 | A | 0.0 | 1.0 | 0.0 | 0.3 | 0.4 | 0.2 |
| 81.8 | A | 0.5 | 1.6 | 1.0 | 0.6 | 0.3 | 0.0 |
| 82.3 | A | 0.5 | 0.5 | 2.8 | 0.0 | 2.1 | 0.1 |
| 84.3 | A | 0.2 | 0.1 | 0.2 | 0.0 | 0.0 | 0.0 |
| 85.8 | A | 1.6 | 0.1 | 2.8 | 0.0 | 0.0 | 0.4 |
| 89.0 | A | 1.1 | 0.0 | 0.1 | 0.0 | 0.8 | 0.1 |
| 92.2 | A | 0.5 | 0.2 | 0.1 | 0.3 | 0.1 | 0.7 |
| 92.8 | A | 0.0 | 0.0 | 0.0 | 0.0 | 0.0 | 0.6 |
| 93.6 | A | 0.2 | 0.1 | 0.0 | 0.0 | 0.0 | 0.1 |
| 94.3 | A | 1.1 | 1.1 | 0.0 | 0.1 | 0.2 | 1.1 |
| 96.5 | A | 0.1 | 1.0 | 0.2 | 0.5 | 0.3 | 0.3 |
| 97.1 | A | 0.7 | 0.0 | 0.8 | 0.0 | 0.2 | 0.0 |
| 98.8 | A | 0.7 | 0.9 | 0.3 | 0.3 | 0.5 | 0.1 |
| 101.4 | A | 0.5 | 1.3 | 0.0 | 0.1 | 0.0 | 0.3 |
| 102.5 | A | 0.0 | 2.2 | 0.8 | 0.2 | 0.0 | 0.4 |
| 105.3 | A | 0.6 | 0.1 | 1.0 | 0.0 | 0.1 | 0.0 |
| 107.4 | A | 0.2 | 0.0 | 0.0 | 0.1 | 0.7 | 0.1 |
| 109.9 | A | 1.5 | 4.4 | 0.5 | 0.2 | 0.9 | 1.7 |
| 110.6 | A | 0.6 | 0.3 | 0.0 | 0.0 | 0.4 | 0.2 |
| 111.9 | A | 0.4 | 1.3 | 1.1 | 0.0 | 1.3 | 0.1 |
| 112.2 | A | 0.0 | 3.1 | 0.3 | 0.9 | 2.2 | 2.5 |
| 112.6 | A | 0.0 | 1.4 | 1.0 | 0.5 | 0.1 | 2.3 |
| 114.3 | A | 5.5 | 4.7 | 0.1 | 0.3 | 0.7 | 0.4 |
| 115.2 | A | 0.6 | 0.0 | 0.4 | 0.4 | 0.0 | 0.7 |
| 117.7 | A | 0.6 | 1.0 | 0.5 | 0.2 | 1.0 | 1.8 |
| 119.1 | A | 0.5 | 0.1 | 0.0 | 0.1 | 0.0 | 0.2 |
| 122.7 | A | 0.5 | 0.2 | 0.0 | 0.0 | 0.3 | 1.0 |
| 124.0 | A | 1.2 | 1.0 | 0.7 | 0.0 | 0.8 | 0.0 |
| 125.4 | A | 1.7 | 2.8 | 0.3 | 1.0 | 0.0 | 0.2 |
| 126.2 | A | 3.4 | 0.2 | 1.3 | 0.0 | 0.2 | 0.0 |
| 127.3 | A | 1.6 | 0.0 | 0.9 | 0.0 | 0.2 | 0.3 |
| 129.6 | A | 5.0 | 0.0 | 0.1 | 0.0 | 0.4 | 1.7 |
| 132.9 | A | 0.3 | 0.7 | 0.3 | 2.9 | 2.1 | 0.3 |
| 135.7 | A | 0.8 | 0.4 | 0.0 | 0.5 | 0.0 | 0.1 |
| 137.1 | A | 0.0 | 5.3 | 0.3 | 0.3 | 0.0 | 0.7 |
| 137.9 | A | 0.0 | 2.0 | 0.0 | 0.1 | 0.0 | 0.1 |
| 138.4 | A | 4.5 | 5.7 | 4.4 | 0.9 | 1.4 | 0.2 |
| 142.7 | A | 0.0 | 0.9 | 0.7 | 0.1 | 2.7 | 0.0 |
| 144.8 | A | 0.1 | 0.0 | 1.2 | 0.8 | 0.5 | 0.1 |
| 147.1 | A | 1.3 | 1.5 | 3.5 | 0.1 | 0.5 | 0.2 |
| 147.7 | A | 0.1 | 0.4 | 0.1 | 0.1 | 0.1 | 0.2 |
| 150.6 | A | 0.1 | 0.5 | 0.6 | 0.1 | 1.0 | 0.0 |
| 151.2 | A | 0.0 | 0.3 | 0.2 | 0.3 | 0.1 | 0.0 |
| 154.7 | A | 0.0 | 1.0 | 4.7 | 0.0 | 1.4 | 0.0 |
| 157.0 | A | 0.0 | 2.6 | 1.3 | 0.0 | 0.6 | 0.0 |
| 159.1 | A | 0.2 | 0.9 | 0.3 | 0.0 | 0.5 | 0.0 |
| 160.7 | A | 0.3 | 3.0 | 1.2 | 0.1 | 0.2 | 0.0 |
| 162.6 | A | 0.9 | 0.1 | 0.1 | 0.7 | 0.8 | 0.0 |
| 166.9 | A | 0.0 | 0.1 | 0.5 | 0.9 | 1.0 | 0.1 |
| 169.1 | A | 0.0 | 0.4 | 0.7 | 0.0 | 0.2 | 0.6 |
| 170.2 | A | 0.0 | 1.0 | 1.5 | 0.1 | 0.0 | 0.9 |
| 173.2 | A | 0.4 | 0.0 | 0.0 | 0.0 | 0.8 | 0.0 |
| 174.6 | A | 0.5 | 0.1 | 0.1 | 0.5 | 0.7 | 0.0 |
| 176.6 | A | 0.4 | 0.2 | 2.7 | 0.2 | 0.2 | 0.0 |
| 177.8 | A | 0.0 | 0.0 | 0.1 | 0.0 | 0.0 | 0.0 |
| 178.7 | A | 4.2 | 0.9 | 1.0 | 0.4 | 0.3 | 0.0 |
| 180.6 | A | 4.2 | 0.7 | 0.5 | 0.1 | 1.6 | 0.1 |
| 183.3 | A | 0.7 | 0.4 | 0.1 | 0.1 | 1.3 | 0.0 |
| 185.2 | A | 17.9 | 0.1 | 9.1 | 0.1 | 1.7 | 0.5 |
| 186.6 | A | 0.2 | 0.6 | 0.2 | 0.5 | 5.1 | 0.6 |
| 188.3 | A | 0.1 | 0.4 | 0.1 | 0.0 | 0.3 | 0.1 |
| 190.3 | A | 0.2 | 0.5 | 0.1 | 0.0 | 0.7 | 1.0 |
| 192.6 | A | 0.0 | 0.7 | 3.0 | 0.1 | 0.0 | 0.2 |
| 194.2 | A | 0.0 | 0.3 | 2.6 | 0.2 | 0.0 | 0.9 |
| 196.7 | A | 0.0 | 0.0 | 0.0 | 0.2 | 0.1 | 0.1 |
| 197.7 | A | 0.2 | 0.0 | 0.0 | 0.0 | 0.0 | 0.3 |
| 198.5 | A | 0.4 | 0.1 | 0.3 | 0.0 | 1.7 | 0.0 |
| 199.9 | A | 0.3 | 0.2 | 0.1 | 0.0 | 0.1 | 0.4 |
| 202.4 | A | 0.4 | 1.6 | 0.2 | 0.0 | 0.6 | 0.3 |
| 204.2 | A | 0.1 | 0.1 | 0.3 | 0.0 | 0.3 | 0.4 |
| 206.7 | A | 0.0 | 3.5 | 0.1 | 0.1 | 0.0 | 0.0 |
| 210.0 | A | 0.7 | 0.2 | 0.5 | 0.0 | 0.1 | 0.0 |
| 211.6 | A | 0.0 | 0.2 | 0.2 | 0.1 | 0.0 | 0.3 |
| 215.6 | A | 1.0 | 0.0 | 0.2 | 0.0 | 0.4 | 0.0 |
| 217.9 | A | 0.2 | 0.4 | 1.3 | 0.0 | 0.1 | 0.4 |
| 218.1 | A | 0.0 | 0.0 | 2.9 | 0.1 | 0.2 | 0.0 |
| 221.2 | A | 2.2 | 0.0 | 0.7 | 0.0 | 0.0 | 0.5 |
| 226.2 | A | 3.4 | 0.9 | 2.7 | 0.0 | 0.0 | 0.0 |
| 228.2 | A | 0.2 | 0.6 | 0.0 | 0.1 | 0.0 | 0.1 |
| 230.6 | A | 0.0 | 0.8 | 4.5 | 0.1 | 0.1 | 0.0 |
| 235.9 | A | 0.7 | 0.7 | 0.3 | 0.1 | 0.5 | 0.0 |
| 242.8 | A | 0.1 | 0.5 | 2.7 | 0.8 | 0.4 | 0.0 |
| 245.5 | A | 0.1 | 0.1 | 2.1 | 0.2 | 0.5 | 0.7 |
| 250.2 | A | 2.1 | 0.0 | 0.0 | 0.3 | 0.1 | 1.1 |
| 254.7 | A | 3.8 | 8.8 | 1.6 | 2.0 | 0.3 | 0.0 |
| 258.8 | A | 0.1 | 8.9 | 2.0 | 2.3 | 0.0 | 2.6 |
| 262.1 | A | 3.9 | 4.1 | 11.8 | 0.0 | 1.3 | 5.2 |
| 264.8 | A | 2.6 | 0.0 | 3.4 | 0.1 | 0.1 | 0.3 |
| 269.4 | A | 7.2 | 0.0 | 3.1 | 0.5 | 0.0 | 2.1 |
| 275.6 | A | 0.3 | 0.2 | 2.6 | 0.5 | 0.1 | 0.0 |
| 282.0 | A | 0.0 | 2.8 | 0.3 | 0.3 | 0.6 | 0.9 |
| 284.7 | A | 2.2 | 2.0 | 1.5 | 0.0 | 0.0 | 0.0 |
| 338.5 | A | 0.7 | 0.7 | 1.0 | 1.6 | 14.6 | 0.5 |
| 342.5 | A | 0.3 | 0.4 | 1.4 | 0.4 | 5.4 | 0.9 |
| 348.2 | A | 0.0 | 0.8 | 1.2 | 1.0 | 0.8 | 0.0 |
| 351.5 | A | 0.5 | 0.0 | 0.4 | 0.5 | 4.5 | 2.1 |
| 353.5 | A | 0.6 | 0.4 | 0.2 | 0.3 | 0.7 | 0.2 |
| 355.1 | A | 8.9 | 1.2 | 10.1 | 0.3 | 0.2 | 6.1 |
| 358.2 | A | 0.5 | 0.8 | 3.6 | 1.1 | 0.0 | 1.0 |
| 361.5 | A | 2.2 | 0.2 | 2.0 | 0.1 | 0.4 | 0.8 |
| 363.3 | A | 0.1 | 0.4 | 0.3 | 2.5 | 3.3 | 0.6 |
| 365.2 | A | 3.8 | 0.1 | 11.0 | 0.7 | 0.8 | 1.5 |
| 365.9 | A | 0.1 | 1.0 | 0.0 | 0.1 | 0.0 | 0.2 |
| 369.9 | A | 0.7 | 0.0 | 6.6 | 0.9 | 0.7 | 0.4 |
| 396.5 | A | 21.6 | 24.9 | 2.2 | 36.9 | 1.5 | 3.3 |
| 400.9 | A | 0.0 | 0.5 | 0.1 | 0.2 | 0.0 | 0.0 |
| 403.8 | A | 0.0 | 0.0 | 0.4 | 0.1 | 0.1 | 0.1 |
| 406.0 | A | 0.4 | 0.0 | 0.9 | 0.1 | 0.0 | 0.0 |
| 410.7 | A | 0.8 | 1.3 | 0.1 | 1.6 | 0.1 | 0.1 |
| 411.6 | A | 0.5 | 0.9 | 0.2 | 2.0 | 0.1 | 0.6 |
| 414.8 | A | 0.1 | 1.3 | 0.6 | 0.1 | 0.2 | 0.0 |
| 418.0 | A | 0.5 | 0.1 | 0.2 | 0.1 | 0.0 | 0.0 |
| 418.6 | A | 0.1 | 1.1 | 0.6 | 0.1 | 0.0 | 0.1 |
| 420.8 | A | 0.7 | 1.6 | 3.3 | 0.0 | 0.0 | 0.2 |
| 422.9 | A | 5.9 | 1.7 | 3.7 | 0.3 | 0.0 | 0.2 |
| 426.1 | A | 0.5 | 0.1 | 0.0 | 0.0 | 0.3 | 0.2 |
| 431.4 | A | 1.4 | 0.0 | 0.0 | 0.1 | 0.0 | 0.2 |
| 434.3 | A | 0.1 | 0.0 | 0.1 | 0.0 | 0.0 | 0.1 |
| 439.4 | A | 0.1 | 0.0 | 0.1 | 0.1 | 0.0 | 0.0 |
| 442.3 | A | 0.0 | 0.4 | 0.7 | 0.0 | 0.1 | 0.0 |
| 446.2 | A | 0.8 | 0.3 | 0.5 | 0.1 | 0.1 | 0.0 |
| 449.3 | A | 0.1 | 0.0 | 0.0 | 0.0 | 0.1 | 0.1 |
| 458.0 | A | 0.5 | 0.0 | 0.9 | 0.3 | 8.5 | 4.8 |
| 459.8 | A | 0.2 | 2.7 | 0.3 | 0.4 | 0.2 | 0.3 |
| 464.4 | A | 0.0 | 0.7 | 1.3 | 0.0 | 0.1 | 0.0 |
| 468.1 | A | 5.8 | 0.0 | 0.7 | 0.0 | 0.1 | 0.4 |
| 470.3 | A | 1.9 | 4.0 | 8.4 | 0.1 | 0.6 | 1.0 |
| 474.4 | A | 2.5 | 2.9 | 1.5 | 0.0 | 0.0 | 0.1 |
| 663.6 | A | 0.0 | 2.4 | 0.0 | 0.5 | 1.3 | 0.1 |
| 672.3 | A | 0.7 | 0.0 | 0.0 | 0.1 | 0.0 | 0.1 |
| 676.1 | A | 0.4 | 0.8 | 0.2 | 0.0 | 0.0 | 0.2 |
| 681.5 | A | 0.2 | 0.2 | 0.0 | 0.0 | 0.0 | 0.0 |
| 683.1 | A | 0.6 | 0.2 | 0.1 | 0.2 | 1.2 | 0.2 |
| 689.9 | A | 0.5 | 1.2 | 0.0 | 0.4 | 4.9 | 1.0 |
| 698.9 | A | 7.8 | 4.3 | 0.0 | 7.4 | 0.0 | 7.2 |
| 709.9 | A | 0.8 | 6.2 | 0.0 | 0.8 | 0.3 | 0.0 |
| 712.8 | A | 0.0 | 0.1 | 0.0 | 0.0 | 0.3 | 0.5 |
| 715.1 | A | 2.0 | 4.2 | 0.2 | 2.7 | 0.4 | 1.1 |
| 716.6 | A | 1.4 | 8.4 | 0.0 | 2.4 | 1.5 | 2.9 |
| 720.2 | A | 3.6 | 0.8 | 0.9 | 0.3 | 3.4 | 0.9 |
| 728.1 | A | 1.1 | 0.0 | 3.3 | 0.2 | 0.6 | 0.0 |
| 733.5 | A | 0.0 | 2.1 | 22.3 | 0.5 | 1.6 | 0.2 |
| 736.1 | A | 5.4 | 2.4 | 2.7 | 4.4 | 0.9 | 0.6 |
| 738.4 | A | 0.0 | 0.6 | 3.8 | 0.2 | 2.0 | 1.1 |
| 742.7 | A | 0.0 | 10.4 | 51.8 | 6.2 | 19.9 | 3.0 |
| 751.1 | A | 0.1 | 11.5 | 28.5 | 1.1 | 6.9 | 7.9 |
| 755.2 | A | 1.2 | 0.8 | 15.4 | 0.0 | 0.0 | 0.3 |
| 762.5 | A | 6.2 | 1.6 | 3.0 | 10.6 | 1.0 | 0.4 |
| 770.2 | A | 1.0 | 0.6 | 7.4 | 0.0 | 0.0 | 0.0 |
| 774.7 | A | 1.9 | 0.9 | 7.4 | 0.0 | 1.5 | 0.0 |
| 786.9 | A | 0.1 | 0.0 | 0.2 | 1.3 | 1.8 | 0.7 |
| 792.8 | A | 42.2 | 28.6 | 10.0 | 2.9 | 0.1 | 3.0 |
| 798.0 | A | 23.5 | 18.1 | 33.2 | 1.1 | 0.0 | 0.9 |
| 802.4 | A | 48.3 | 47.3 | 65.2 | 0.1 | 0.6 | 3.0 |
| 807.9 | A | 47.7 | 50.2 | 100.0 | 1.4 | 3.1 | 6.0 |
| 812.8 | A | 0.1 | 0.0 | 0.2 | 0.0 | 0.0 | 0.2 |
| 816.9 | A | 24.5 | 20.4 | 36.1 | 0.3 | 1.0 | 0.7 |
| 821.1 | A | 9.8 | 3.6 | 9.9 | 0.6 | 0.7 | 0.7 |
| 823.8 | A | 9.5 | 14.8 | 10.6 | 0.0 | 0.0 | 1.3 |
| 827.4 | A | 0.4 | 1.5 | 0.3 | 0.1 | 0.2 | 1.0 |
| 829.8 | A | 6.6 | 3.4 | 9.6 | 0.1 | 1.4 | 0.0 |
| 834.6 | A | 1.3 | 1.9 | 1.5 | 0.1 | 0.0 | 0.4 |
| 836.5 | A | 7.0 | 8.6 | 20.0 | 0.3 | 0.6 | 0.0 |
| 844.9 | A | 5.3 | 8.7 | 18.4 | 0.1 | 0.5 | 0.1 |

The polar modes' values are for transverse waves, and a geometry that makes a longitudinal or an oblique wave would shift them.

The Raman tensors are static ones, which hold for a laser well below the crystal's electronic transitions. On its k-mesh, r²SCAN+rVV10+U gives a gap of 3.89 eV and a smallest direct gap of 3.91 eV. The HSE06 run for the field gives a gap of 2.16 eV on its own mesh. The laser's 2.33 eV lies within the range of these gaps, so the light may be absorbed, and the scattering may be resonant or nearly so.

These gaps are only a guide to where absorption starts, since semilocal functionals tend to make gaps too small, a k-mesh can miss the band edges, and excitons are left out. The modes' frequencies and symmetries don't depend on the laser, but the strengths are those of scattering far from resonance, and a spectrum measured with this laser may have different ones.

A band gap doesn't give the energies of any transitions within the f shell of Eu, which can lie below it. One near the laser's energy could change the lines' strengths.

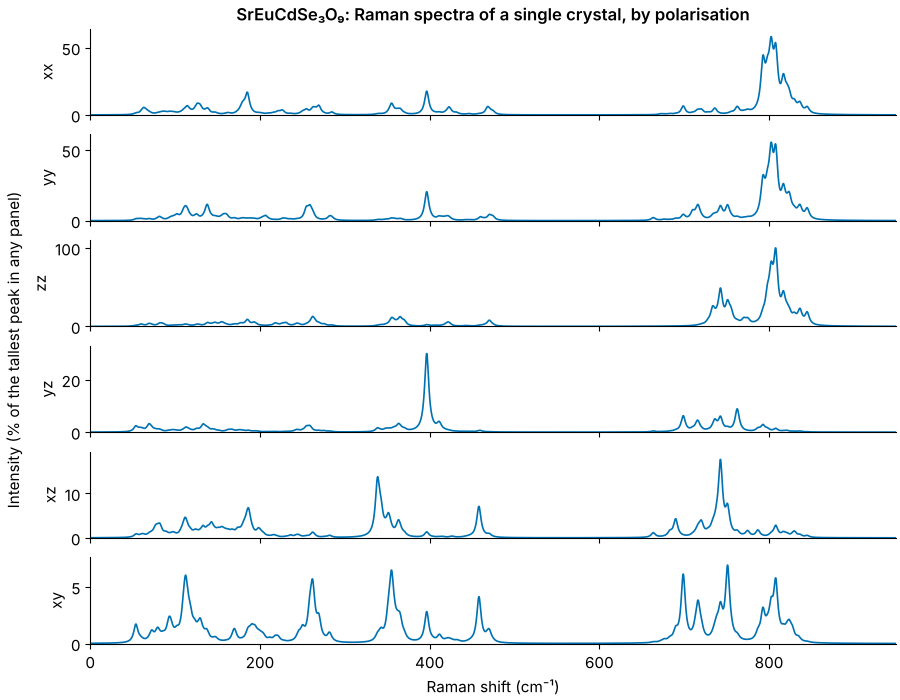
The Raman spectra of a single crystal of ordering F1-107 (P1) at 532 nm and 300 K, with resonance left out. Each panel's two letters are the Cartesian axes along which the incoming and the scattered light are polarised, and each has its own scale. Lines are drawn 6 cm⁻¹ wide.
